# Ideal strength: Yb5Tl3F24, polymorph F1

The nominal charges in Yb5Tl3F24 are Yb +3, Tl +3 and F -1.

## Ideal strength of Yb5Tl3F24, polymorph F1

The ideal strength is the highest stress that a perfect crystal bears before it gives way. A real one fails at its flaws far sooner, but the ideal strength sets the limit, and shows which bonds go first and whether shear or tension is the easier way to fail.

This polymorph has several orderings, and the values are for one of them: S6, 32 atoms in Cm, standing for 42% of the weight at 300 K.

The settings and the unstrained structure are those of the elastic constants: VASP with plane waves up to 600 eV and r²SCAN+rVV10, in a cell of 32 atoms with a 3×3×3 k-mesh. There is no spin polarisation or spin–orbit coupling. The 4f electrons of Yb are frozen in the core, as in the trivalent ion, so any moment of theirs, its coupling to strain and any change of valence are left out. The polymorph's first relaxation had them in the valence. They are frozen here because, with them in the valence and a U on them, the electrons of another structure of this crystal, S521, did not settle within the cycles and time allowed. A load is applied in steps, each to the last one's relaxed cell. One strain is imposed, and the other five and the atoms relax until those stresses match the unstrained cell's, to forces under 10 meV/Å, or 20 after eight points. A relaxation starts from a guess in the open learned potential PET-OMat, where that stays near the start. That guess could break a bond too soon, so where the stress falls by over 3% straight after its highest, the step is done again without it. A load ends once its stress has fallen by about 2% from its highest, or after twelve steps, or at a step that doesn't settle. So only the first peak is found, which may be a slip or a change of structure rather than a fracture. The first pull is across the most widely spaced planes. The shear slides the most widely spaced planes along their shortest repeat, in one sense only. The cell keeps whatever symmetry the load leaves it, so a weaker way of failing that breaks that symmetry, or needs a larger cell, would be missed. The numbers of k-points and of points in the Fourier grids stay as they were, so along a stretch the k-mesh gets finer and the grids coarser.

For each point the listings have VASP's last cycle, its energy in eV and its stress, and then the largest force. The stress is in kbar, in the order xx, yy, zz, xy, yz, zx, and is positive in compression. In the tables it is multiplied by −0.1 and resolved on the load. It is the true stress, and the strain is the engineering one. Normal stresses first have the finite basis's offset taken off, which is 0.461 GPa, with tension positive, times the unstrained volume over the cell's own. The unstrained cell keeps a stress of -0.038 -0.067 -0.031 0.000 -0.001 0.000 GPa, with tension positive and in the order xx, yy, zz, yz, xz, xy. Indices are the conventional cell's, and Cartesian directions refer to the frame that has x along a and y along b. The unstrained cell's last point was:

```
DAV:  14    -0.523100826951E+03    0.69849E-09   -0.38453E-10  2115   0.143E-04
   1 F= -.52310083E+03 E0= -.52310083E+03  d E =-.916213E-22
  in kB      -4.23360    -3.94226    -4.29889    -0.00000    -0.00000     0.00520
```

Gaps are followed on the k-mesh alone, whose points are in the calculated cell's reciprocal vectors, so the true one may be smaller.

The levels, in eV, are:

```
on the mesh  k = 0.0000 0.3333 0.3333  highest filled -0.7139  lowest empty 3.8093
on the mesh  k = 0.0000 0.0000 0.0000  highest filled -0.7665  lowest empty 3.0283
```

The gap is 3.0283 − (-0.7139) = 3.7422 eV.

### The pull along [0 1 0]

In Cartesian axes the pull is along (0.00, 1.00, 0.00). Each step adds a strain of 4% to the last cell. At step 4 the stress fell when the relaxation started from the guess, so that run is set aside, and from that step on the listings are of runs without one.

Step 1:

```
point 1
DAV:  11    -0.522815963308E+03   -0.95623E-06   -0.13045E-06  2200   0.129E-02
   1 F= -.52281596E+03 E0= -.52281596E+03  d E =-.367516E-78
  in kB      -2.26832   -62.65825    -2.85187    -0.00000     0.00000    -0.41448
  largest force 53.6 meV/Å
point 2
DAV:   9    -0.522818270551E+03   -0.52074E-07   -0.49336E-06  3540   0.168E-02
   1 F= -.52281827E+03 E0= -.52281827E+03  d E =-.577274E-70
  in kB      -3.68303   -61.16771    -3.94446    -0.00000     0.00000    -0.00062
  largest force 3.4 meV/Å
```

The last point's cell, positions and forces are:

```
  volume of cell :      375.74
      direct lattice vectors                 reciprocal lattice vectors
     4.460061975 -0.000000037 -5.986848777     0.111938813 -0.071082017 -0.083640989
    -4.467874076 -0.000000005 -5.979466840    -0.112077007  0.071082016 -0.083494743
     4.463968050  7.034127984 -0.003690994     0.000000001  0.142164032 -0.000000001

 POSITION                                       TOTAL-FORCE (eV/Angst)
 -----------------------------------------------------------------------------------
      0.20286      4.76473     -5.00831        -0.000696     -0.000314     -0.000679
      3.51610     -0.00000     -6.14978         0.002305     -0.000000     -0.000807
      2.41951      5.77371     -9.95177        -0.000426      0.000431      0.000390
      4.66683      2.26940     -5.01200        -0.000696      0.000314     -0.000679
      4.68343      4.84237     -5.01339        -0.000079      0.001571     -0.001410
      2.42342      1.26042     -3.96861        -0.000426     -0.000431      0.000390
     -0.83212     -0.00000     -6.20050         0.001271     -0.000000     -0.001359
     -1.87728      3.50558     -5.88357        -0.000989      0.000409      0.002556
      2.42278      5.75786     -3.97452         0.000093     -0.000178      0.000165
      0.21946      2.19176     -5.00970        -0.000079     -0.001571     -0.001410
      2.58669      3.52855     -5.88726        -0.000989     -0.000409      0.002556
      0.30186     -0.00000     -3.16212        -0.000365     -0.000000     -0.000837
      1.34558      3.51922     -8.76719         0.003347     -0.000737      0.000098
      1.34949      3.51491     -2.78403         0.003347      0.000737      0.000098
      1.46056      5.72654     -6.97460        -0.001244     -0.000872      0.001334
     -0.75601      2.19186     -7.97929        -0.002369     -0.000454     -0.000407
      3.71285      4.82953     -2.00050        -0.001310      0.000772     -0.001486
      1.46446      1.30759     -0.99144        -0.001244      0.000872      0.001334
      0.35107     -0.00000     -9.07635        -0.000856     -0.000000     -0.002680
     -2.04119      1.27627     -3.97083         0.000093      0.000178      0.000165
      5.94604      5.72969     -6.96239        -0.001473      0.000270      0.001023
      3.70895      2.20460     -7.98366        -0.001310     -0.000772     -0.001486
      3.70796      4.84227     -7.98298        -0.002369      0.000454     -0.000407
      1.48207      1.30444     -6.95870        -0.001473     -0.000270      0.001023
      1.06463     -0.00000     -5.19946        -0.001464      0.000000      0.002228
     -1.64200     -0.00000     -8.18378         0.001149      0.000000      0.002142
      5.04706      3.54656     -6.76466         0.000603     -0.000865     -0.000962
     -1.64759     -0.00000     -2.21736         0.003019     -0.000000     -0.000047
      0.58309      3.48757     -6.76097         0.000603      0.000865     -0.000962
     -3.44335     -0.00000     -5.19297         0.000935     -0.000000     -0.001057
      3.27351      3.52201     -3.78540         0.001546     -0.000147      0.000587
      3.26960      3.51212     -9.76855         0.001546      0.000147      0.000587
 -----------------------------------------------------------------------------------
    total drift:                               -0.001821     -0.000019      0.001861
```

The levels, in eV, are:

```
on the mesh  k = 0.0000 0.3333 0.3333  highest filled -0.9365  lowest empty 3.5763
on the mesh  k = 0.0000 0.0000 0.0000  highest filled -0.9497  lowest empty 2.8108
```

The gap is 2.8108 − (-0.9365) = 3.7473 eV.

Step 2:

```
point 1
DAV:  11    -0.522127440454E+03   -0.13386E-05   -0.88814E-07  2250   0.807E-03
   1 F= -.52212744E+03 E0= -.52212744E+03  d E =-.108620E-18
  in kB      -1.52793   -91.50726    -1.68422    -0.00000     0.00000     0.31306
  largest force 55.7 meV/Å
point 2
DAV:   9    -0.522130434833E+03    0.96043E-06   -0.52109E-06  4080   0.179E-02
   1 F= -.52213043E+03 E0= -.52213043E+03  d E =-.126326E-10
  in kB      -3.63504   -89.43169    -3.88061    -0.00000     0.00000    -0.01457
  largest force 3.2 meV/Å
```

The last point's cell, positions and forces are:

```
  volume of cell :      385.71
      direct lattice vectors                 reciprocal lattice vectors
     4.464008542 -0.000000035 -5.905561405     0.111848209 -0.068348093 -0.084785950
    -4.470341281 -0.000000005 -5.897199553    -0.112006803  0.068348093 -0.084665842
     4.467174936  7.315493085 -0.004180951     0.000000000  0.136696185 -0.000000000

 POSITION                                       TOTAL-FORCE (eV/Angst)
 -----------------------------------------------------------------------------------
      0.17624      4.91707     -4.95376        -0.001538      0.000411      0.000108
      3.54962     -0.00000     -6.06377         0.002133     -0.000000      0.000268
      2.39190      6.03594     -9.80783        -0.000217      0.000142     -0.000008
      4.64342      2.39843     -4.95794        -0.001538     -0.000411      0.000108
      4.65806      5.02113     -4.95391         0.000553      0.001890      0.000611
      2.39506      1.27955     -3.90645        -0.000217     -0.000142     -0.000008
     -0.81494     -0.00000     -6.11069         0.000543     -0.000000     -0.000224
     -1.90438      3.64005     -5.80749        -0.000216     -0.000272      0.001571
      2.39568      6.00980     -3.90581         0.000192     -0.001182     -0.000794
      0.19089      2.29436     -4.94973         0.000553     -0.001890      0.000611
      2.56280      3.67544     -5.81167        -0.000216      0.000272      0.001571
      0.26991     -0.00000     -3.11289        -0.000272     -0.000000     -0.001847
      1.37376      3.65906     -8.65164         0.001059     -0.000798      0.000968
      1.37692      3.65643     -2.75026         0.001059      0.000798      0.000968
      1.48910      5.98857     -6.87728        -0.001114     -0.000905      0.001622
     -0.72753      2.29743     -7.88119        -0.000047     -0.001620     -0.001069
      3.74378      4.97949     -1.97474        -0.000650      0.001988     -0.002373
      1.49226      1.32692     -0.97590        -0.001114      0.000905      0.001622
      0.33417     -0.00000     -8.95083         0.000044     -0.000000     -0.001804
     -2.07149      1.30569     -3.90163         0.000192      0.001182     -0.000794
      5.97919      5.99053     -6.85645        -0.000692     -0.001780      0.000418
      3.74062      2.33600     -7.87613        -0.000650     -0.001988     -0.002373
      3.73965      5.01806     -7.88537        -0.000047      0.001620     -0.001069
      1.51202      1.32497     -6.85227        -0.000692      0.001780      0.000418
      1.07739     -0.00000     -5.12836        -0.000006      0.000000      0.001499
     -1.65262     -0.00000     -8.08279        -0.000432      0.000000      0.000137
      5.03633      3.70497     -6.66615        -0.001798     -0.000127      0.000615
      2.79350     -0.00000     -8.09753         0.000222     -0.000000     -0.000562
      0.56915      3.61053     -6.66197        -0.001798      0.000127      0.000615
     -3.41809     -0.00000     -5.13363         0.003171     -0.000000      0.000188
      3.29666      3.66691     -3.72746         0.001767     -0.000337     -0.000495
      3.29349      3.64858     -9.62884         0.001767      0.000337     -0.000495
 -----------------------------------------------------------------------------------
    total drift:                                0.002000     -0.000143     -0.004019
```

The levels, in eV, are:

```
on the mesh  k = 0.0000 0.0000 0.0000  highest filled -1.1760  lowest empty 2.5880
```

The gap is 2.5880 − (-1.1760) = 3.7640 eV.

Step 3:

```
point 1
DAV:  12    -0.521261074858E+03   -0.58094E-06   -0.48695E-07  2250   0.488E-03
   1 F= -.52126107E+03 E0= -.52126107E+03  d E =-.236555E-97
  in kB      -1.26398   -98.61550    -1.68412     0.00000     0.00000     0.08123
  largest force 52.3 meV/Å
point 2
DAV:  10    -0.521264386380E+03   -0.41440E-07   -0.28238E-06  2850   0.203E-02
   1 F= -.52126439E+03 E0= -.52126439E+03  d E =-.256540E-87
  in kB      -3.27870   -95.79315    -3.71234     0.00000     0.00000     0.00940
  largest force 6.2 meV/Å
point 3
DAV:   9    -0.521264338680E+03    0.15134E-05   -0.10198E-05  4730   0.237E-02
   1 F= -.52126434E+03 E0= -.52126434E+03  d E =-.248401E-19
  in kB      -4.00683   -95.34035    -4.18216    -0.00000     0.00000    -0.01137
  largest force 6.9 meV/Å
```

The last point's cell, positions and forces are:

```
  volume of cell :      397.71
      direct lattice vectors                 reciprocal lattice vectors
     4.471676064 -0.000000019 -5.845873299     0.111660758 -0.065719320 -0.085648326
    -4.477206921 -0.000000019 -5.836988783    -0.111830717  0.065719320 -0.085542522
     4.474441492  7.608112800 -0.004442283    -0.000000000  0.131438640 -0.000000000

 POSITION                                       TOTAL-FORCE (eV/Angst)
 -----------------------------------------------------------------------------------
      0.15223      5.05348     -4.92688         0.003631      0.005878     -0.000369
      3.58130     -0.00000     -6.00440        -0.001083      0.000000      0.000324
      2.36844      6.31958     -9.69870         0.003808     -0.004184     -0.000368
      4.62667      2.55463     -4.93133         0.003631     -0.005878     -0.000369
      4.63790      5.21035     -4.90522         0.003765      0.000440     -0.000074
      2.37121      1.28853     -3.85727         0.003808      0.004184     -0.000368
     -0.79344     -0.00000     -6.04288        -0.001040      0.000000      0.000330
     -1.93512      3.77137     -5.75324        -0.000399      0.001181     -0.000467
      2.37109      6.27694     -3.84849         0.003404     -0.004297     -0.000090
      0.16346      2.39776     -4.90077         0.003765     -0.000440     -0.000074
      2.53932      3.83674     -5.75769        -0.000399     -0.001181     -0.000467
      0.22808     -0.00000     -3.07953         0.003034      0.000000      0.000647
      1.40408      3.79672     -8.56476        -0.001522      0.000191      0.000813
      1.40685      3.81139     -2.72333        -0.001522     -0.000191      0.000813
      1.52045      6.27954     -6.80629        -0.002593     -0.004129     -0.000609
     -0.70310      2.40098     -7.82228        -0.002684     -0.002195      0.001573
      3.78198      5.10663     -1.94973        -0.002615      0.004941     -0.000009
     -2.95399      1.32857     -6.80185        -0.002593      0.004129     -0.000609
      0.32541     -0.00000     -8.85807        -0.000562      0.000000      0.000678
     -2.10335      1.33118     -3.84405         0.003404      0.004297     -0.000090
      6.01329      6.26633     -6.77224        -0.002446     -0.002760     -0.000352
      3.77921      2.50148     -7.79117        -0.002615     -0.004941     -0.000009
      3.77134      5.20713     -7.82673        -0.002684      0.002195      0.001573
      1.53885      1.34178     -6.76779        -0.002446      0.002760     -0.000352
      1.09296     -0.00000     -5.06919        -0.001119      0.000000      0.001743
     -1.66071     -0.00000     -8.00630         0.000761     -0.000000     -0.001195
      5.02576      3.89889     -6.59515         0.001966     -0.000704     -0.000784
      2.76551     -0.00000     -8.01960         0.000600     -0.000000     -0.000152
      0.55131      3.70923     -6.59071         0.001966      0.000704     -0.000784
     -3.39496     -0.00000     -5.09360        -0.003827      0.000000      0.001666
      3.32303      3.81896     -3.68667        -0.002697     -0.000474     -0.001283
      3.32027      3.78916     -9.52810        -0.002697      0.000474     -0.001283
 -----------------------------------------------------------------------------------
    total drift:                               -0.000774     -0.000016      0.000796
```

The levels, in eV, are:

```
on the mesh  k = 0.0000 0.0000 0.0000  highest filled -1.4567  lowest empty 2.3539
```

The gap is 2.3539 − (-1.4567) = 3.8106 eV.

Step 4:

```
point 1
DAV:   9    -0.520097618968E+03    0.47459E-06   -0.51581E-06  3885   0.219E-02
   1 F= -.52009762E+03 E0= -.52009762E+03  d E =-.459134E-22
  in kB     -23.66220  -144.84222   -38.30490    -0.00000     0.00000    -0.14763
  largest force 584.7 meV/Å
point 2
DAV:  12    -0.520365404793E+03   -0.96158E-06   -0.24855E-06  2790   0.180E-02
   1 F= -.52036540E+03 E0= -.52036540E+03  d E =-.216912E-42
  in kB      -1.28229   -84.66165     2.07810     0.00000     0.00000     0.18136
  largest force 79.6 meV/Å
point 3
DAV:  10    -0.520370795135E+03    0.11969E-06   -0.20871E-06  2280   0.193E-02
   1 F= -.52037080E+03 E0= -.52037080E+03  d E =-.229022E-32
  in kB      -4.12718   -92.29866    -4.59403     0.00000     0.00000     0.00748
  largest force 29.5 meV/Å
point 4
DAV:   7    -0.520371049398E+03   -0.12351E-05   -0.22584E-06  2610   0.114E-02
   1 F= -.52037105E+03 E0= -.52037105E+03  d E =-.326089E-32
  in kB      -4.02029   -91.70086    -4.10369    -0.00000     0.00000    -0.00126
  largest force 7.3 meV/Å
```

The last point's cell, positions and forces are:

```
  volume of cell :      409.66
      direct lattice vectors                 reciprocal lattice vectors
     4.449955338 -0.000000018 -5.818169186     0.112205655 -0.063191654 -0.086056254
    -4.455484596 -0.000000018 -5.809346161    -0.112376069  0.063191654 -0.085949458
     4.452719967  7.912437300 -0.004411538     0.000000000  0.126383308 -0.000000000

 POSITION                                       TOTAL-FORCE (eV/Angst)
 -----------------------------------------------------------------------------------
      0.14372      5.19458     -4.93000        -0.001139      0.001292     -0.000158
      3.56693     -0.00000     -5.97308         0.002786     -0.000000     -0.000065
      2.34691      6.61690     -9.64548        -0.001842      0.003159     -0.000968
      4.59644      2.71786     -4.93441        -0.001139     -0.001292     -0.000158
      4.60063      5.39708     -4.87459        -0.000437     -0.006912     -0.002331
      2.34967      1.29554     -3.83172        -0.001842     -0.003159     -0.000968
     -0.77637     -0.00000     -6.00709        -0.000647      0.000000      0.000105
     -1.93878      3.90883     -5.73572        -0.001075      0.001627      0.000734
      2.34254      6.56250     -3.81743         0.000258      0.002771      0.002051
      0.14791      2.51535     -4.87018        -0.000437      0.006912     -0.002331
      2.51394      4.00361     -5.74013        -0.001075     -0.001627      0.000734
      0.20634     -0.00000     -3.06271        -0.000667     -0.000000     -0.000264
      1.41213      3.92656     -8.52814         0.001457     -0.000934     -0.000723
      1.41489      3.98588     -2.71439         0.001457      0.000934     -0.000723
      1.52396      6.58549     -6.77088         0.000917      0.004297      0.000839
     -0.69230      2.50919     -7.80672         0.001209      0.006984     -0.000224
      3.78664      5.23020     -1.93346         0.001304     -0.000112      0.000678
     -2.92876      1.32695     -6.76647         0.000917     -0.004297      0.000839
      0.32289     -0.00000     -8.80069        -0.001495     -0.000000     -0.000692
     -2.11018      1.34994     -3.81301         0.000258     -0.002771      0.002051
      5.99419      6.55376     -6.72797         0.000585      0.004447     -0.000571
      3.78388      2.68224     -7.74722         0.001304      0.000112      0.000678
      3.76042      5.40325     -7.81113         0.001209     -0.006984     -0.000224
      1.54147      1.35868     -6.72356         0.000585     -0.004447     -0.000571
      1.11043     -0.00000     -5.04312         0.002625      0.000000      0.002647
     -1.66881     -0.00000     -7.96925        -0.003076      0.000000      0.000130
      4.97982      4.10614     -6.56241        -0.003271      0.002781      0.002441
      2.71735     -0.00000     -7.98760        -0.003369     -0.000000     -0.003615
      0.52710      3.80629     -6.55800        -0.003271     -0.002781      0.002441
     -3.35713     -0.00000     -5.07336         0.003475     -0.000000     -0.005794
      3.33069      3.96769     -3.66838         0.002219      0.000002      0.002006
      3.32793      3.94474     -9.48214         0.002219     -0.000002      0.002006
 -----------------------------------------------------------------------------------
    total drift:                               -0.002829      0.000019      0.005249
```

The levels, in eV, are:

```
on the mesh  k = 0.0000 0.0000 0.0000  highest filled -1.7108  lowest empty 2.1365
```

The gap is 2.1365 − (-1.7108) = 3.8473 eV.

The table follows the longest of each kind of bond that the unstrained crystal has, which are the contacts within 1.2 times an atom's nearest distance and under 1 Å longer than the sum of the covalent radii, or else under 1.1 times that sum, counting only a cation's distances to anions. Together, the steps are:

| strain (%) | stress (GPa) | energy (meV/atom) | volume (Å³/atom) | space group | gap on the mesh (eV) | longest Tl–F (Å) | longest Yb–F (Å) |
| --- | --- | --- | --- | --- | --- | --- | --- |
| 0.00 | -0.067 | 0.00 | 11.497 | Cm | 3.742 | 2.312 | 2.628 |
| 4.00 | 5.665 | 8.83 | 11.742 | Cm | 3.747 | 2.423 | 2.629 |
| 8.16 | 8.503 | 30.32 | 12.053 | Cm | 3.764 | 2.559 | 2.643 |
| 12.49 | 9.108 | 57.39 | 12.428 | Cm | 3.811 | 2.723 | 2.755 |
| 16.99 | 8.756 | 85.31 | 12.802 | Cm | 3.847 | 2.884 | 2.960 |

In the relaxed steps the other five stresses stay within 0.045 GPa of the unstrained cell's. The first step's rise in stress over its strain is 143.3 GPa, where the elastic tensor, calculated separately, gives 184.6 for a very small one. The work of a step is the mean of stress times volume at its two ends, times its logarithmic strain, summed over the components. Up to step 3 that comes to 55.3 meV per atom, against a rise in energy of 57.4.

The highest stress is 9.11 GPa, at step 3, so the peak lies at a strain between 8.2 and 17.0%. If the curve bends downwards, no step rises by more than the one before it, so the peak is at most 2 × 8.503 − 5.665 = 11.34 GPa. The strength is then 9.11 to 11.34 GPa. At step 4 the bond that has stretched most in proportion, which need not be the longest, is Yb–F, from 2.30 Å at rest to 2.96.

### The shear on (0 −1 0) along [0 0 1]

In Cartesian axes the plane's normal is (0.00, -1.00, 0.00), and the side that it faces slides along (0.59, 0.00, -0.81). Each step adds a strain of 5.3% to the last cell. At step 4 the stress fell when the relaxation started from the guess, so that run is set aside, and from that step on the listings are of runs without one.

Step 1:

```
point 1
DAV:  11    -0.522915988964E+03   -0.15999E-05   -0.14662E-06  2940   0.141E-02
   1 F= -.52291599E+03 E0= -.52291599E+03  d E =-.235386E-76
  in kB      -3.83582    -3.34594    -4.09537    17.53449   -23.84373    -0.07249
  largest force 34.9 meV/Å
point 2
DAV:  10    -0.522916857215E+03    0.21605E-06   -0.32720E-06  3093   0.185E-02
   1 F= -.52291686E+03 E0= -.52291686E+03  d E =-.359392E-69
  in kB      -4.02373    -3.75042    -4.13208    17.51714   -23.78367    -0.00270
  largest force 2.7 meV/Å
```

The last point's cell, positions and forces are:

```
  volume of cell :      369.28
      direct lattice vectors                 reciprocal lattice vectors
     4.493807637 -0.000001564 -6.068996796     0.111149547 -0.066840784 -0.082470831
    -4.501134223 -0.006454574 -6.061144212    -0.111298619  0.073991081 -0.082411429
     4.287513710  6.772134613  0.289804508    -0.000106054  0.147734434 -0.000078566

 POSITION                                       TOTAL-FORCE (eV/Angst)
 -----------------------------------------------------------------------------------
      0.09219      4.58666     -4.87189         0.000250     -0.001161     -0.000324
      7.81873      6.75877     -5.95428         0.000403     -0.000761     -0.001916
      2.29291      5.56241     -9.85019        -0.001004      0.001497      0.000040
      4.63952      2.14408     -4.97999         0.000438      0.001386     -0.001378
      4.60025      4.65110     -4.86529         0.000319     -0.000232      0.000104
      2.41015      1.25258     -3.96772         0.000753      0.000349      0.000532
      3.45396      6.74275     -6.00606         0.000499     -0.000201     -0.000254
     -1.99222      3.37582     -5.80540        -0.000811     -0.000529      0.001089
      2.28726      5.56397     -3.80177        -0.000586      0.002360      0.000345
      0.16779      2.07720     -4.99552         0.000687     -0.000832     -0.001939
      2.51003      3.39392     -5.80807         0.000021     -0.000265     -0.000508
      4.59919      6.76325     -2.93294        -0.001472      0.001387     -0.000172
      1.23255      3.39783     -8.73690         0.001236     -0.002362      0.000381
      1.24694      3.39689     -2.66102         0.000819      0.000461      0.001446
      1.27887      5.48515     -6.83979        -0.000497     -0.001235     -0.001769
     -0.83702      2.08245     -7.99377         0.000466     -0.000419     -0.000768
      3.56634      4.65465     -1.82253        -0.000052     -0.000612      0.000820
      1.43640      1.26946     -0.95105        -0.000198     -0.001446      0.001218
      4.64833      6.76432     -8.91747        -0.000491     -0.000539     -0.000491
     -2.08147      1.27036     -3.96710         0.000388      0.000871      0.001514
      5.79143      5.50294     -6.81829        -0.000471     -0.000417      0.000457
      3.67499      2.08697     -7.99928        -0.000057      0.000389     -0.000124
      3.56962      4.64957     -7.88490        -0.001599     -0.001059      0.000994
      1.45126      1.27837     -7.01823        -0.000318     -0.000392      0.000581
      1.06285      0.01078     -5.26506         0.000359      0.000183      0.000936
      2.65625      6.74942     -7.99117         0.000667     -0.000914     -0.000005
      4.99141      3.40450     -6.71809         0.000245      0.000025     -0.000698
      2.65193      6.76085     -1.94945         0.000991     -0.000001      0.000113
      0.49730      3.35913     -6.72270         0.000248     -0.000095     -0.000897
     -3.49372      0.00202     -5.24884        -0.001253      0.001218      0.000519
      3.16833      3.40305     -3.69820        -0.000232      0.001450      0.000438
      3.15951      3.39386     -9.76206         0.000250      0.001895     -0.000288
 -----------------------------------------------------------------------------------
    total drift:                               -0.000445     -0.000959     -0.001222
```

The levels, in eV, are:

```
on the mesh  k = -0.3333 0.0000 0.3333  highest filled -0.7332  lowest empty 3.7779
on the mesh  k = 0.0000 0.0000 0.0000  highest filled -0.7456  lowest empty 2.9972
```

The gap is 2.9972 − (-0.7332) = 3.7304 eV.

Step 2:

```
point 1
DAV:  11    -0.522394706151E+03   -0.23895E-06   -0.93794E-07  2940   0.118E-02
   1 F= -.52239471E+03 E0= -.52239471E+03  d E =-.116244E-32
  in kB      -2.92042    -1.91888    -3.12437    32.08921   -43.23066    -0.01838
  largest force 39.5 meV/Å
point 2
DAV:  10    -0.522396466963E+03   -0.33650E-06   -0.26291E-06  3219   0.184E-02
   1 F= -.52239647E+03 E0= -.52239647E+03  d E =-.233133E-22
  in kB      -3.82023    -3.51257    -4.02203    31.63903   -42.92193    -0.02490
  largest force 5.4 meV/Å
```

The last point's cell, positions and forces are:

```
  volume of cell :      373.86
      direct lattice vectors                 reciprocal lattice vectors
     4.569498426  0.000014232 -6.045380137     0.109410938 -0.059695561 -0.082715682
    -4.562896260 -0.010961358 -6.027592352    -0.109750770  0.073957923 -0.082956722
     4.138515227  6.787274303  0.575811986    -0.000177475  0.147454115 -0.000133801

 POSITION                                       TOTAL-FORCE (eV/Angst)
 -----------------------------------------------------------------------------------
     -0.04652      4.56892     -4.65235        -0.001753     -0.002448      0.001404
      7.77376      6.74474     -5.65638         0.002003      0.000566     -0.000998
      2.14729      5.60518     -9.55721        -0.001164      0.001607      0.000364
      4.61333      2.12546     -4.88559         0.000613      0.002230     -0.001780
      4.52455      4.64490     -4.64138        -0.000254     -0.000263     -0.000564
      2.37848      1.27530     -3.88171         0.000065     -0.000520      0.001258
      3.33339      6.71577     -5.70290         0.000677     -0.000064     -0.002098
     -2.16127      3.39041     -5.61155        -0.000621     -0.000235      0.001596
      2.12792      5.61760     -3.53729        -0.002254      0.004232      0.000331
      0.08568      2.03987     -4.91558         0.002760     -0.002233     -0.004102
      2.41349      3.41323     -5.61591        -0.000982     -0.000255      0.001533
      4.43178      6.76984     -2.64585        -0.000431     -0.000258     -0.000661
      1.15530      3.41512     -8.55335         0.001842      0.001577      0.001387
      1.18277      3.41643     -2.49232         0.002977     -0.000033      0.001754
      1.14013      5.48776     -6.58853         0.000258     -0.001482     -0.002179
     -0.87922      2.07077     -7.86844        -0.000526      0.000746     -0.001183
      3.47904      4.63829     -1.62062         0.000710     -0.001297      0.000214
      1.45807      1.26672     -0.89338        -0.000333     -0.002605      0.002671
      4.49101      6.77369     -8.59961        -0.003699     -0.000856     -0.003011
     -2.17434      1.30518     -3.86344         0.000884      0.001020      0.001993
      5.72037      5.52378     -6.55324         0.000328     -0.001238      0.000991
      3.71229      2.08737     -7.88037        -0.000381      0.001514     -0.000804
      3.49504      4.63472     -7.65392        -0.000456     -0.000962     -0.000606
      1.48377      1.28865     -6.93655         0.000988     -0.001157      0.001577
      1.07138      0.02094     -5.23550        -0.000882      0.000482      0.000378
      2.52772      6.74723     -7.66607         0.000412     -0.000573      0.000112
      4.98126      3.41802     -6.54790        -0.000001     -0.000372     -0.000552
      2.52142      6.77027     -1.64886         0.001341     -0.000269     -0.000202
      0.42139      3.36567     -6.55284         0.001260      0.000819     -0.000879
     -3.54719      0.00537     -5.21031        -0.000690      0.001508      0.000773
      3.08543      3.42408     -3.53209        -0.000802     -0.000401     -0.000082
      3.06939      3.42450     -9.56474        -0.001889      0.001219      0.001365
 -----------------------------------------------------------------------------------
    total drift:                                0.000651     -0.002789      0.002547
```

The levels, in eV, are:

```
on the mesh  k = 0.0000 0.0000 0.0000  highest filled -0.7852  lowest empty 2.8952
```

The gap is 2.8952 − (-0.7852) = 3.6804 eV.

Step 3:

```
point 1
DAV:  10    -0.521636114787E+03   -0.11676E-05   -0.21923E-06  3048   0.941E-03
   1 F= -.52163611E+03 E0= -.52163611E+03  d E =-.566662E-19
  in kB      -1.88696    -0.55964    -1.69054    39.54760   -53.12644    -0.10091
  largest force 49.8 meV/Å
point 2
DAV:  11    -0.521639721281E+03   -0.18103E-06   -0.59512E-07  2949   0.715E-03
   1 F= -.52163972E+03 E0= -.52163972E+03  d E =-.530473-116
  in kB      -3.56645    -3.13211    -3.75150    38.52725   -52.36853    -0.02259
  largest force 7.8 meV/Å
point 3
DAV:  10    -0.521639684498E+03   -0.13140E-06   -0.42417E-06  3597   0.221E-02
   1 F= -.52163968E+03 E0= -.52163968E+03  d E =-.188167-103
  in kB      -4.25533    -4.14572    -4.50564    38.11280   -51.72778    -0.00068
  largest force 4.5 meV/Å
```

The last point's cell, positions and forces are:

```
  volume of cell :      382.83
      direct lattice vectors                 reciprocal lattice vectors
     4.717968278 -0.000049381 -6.008422161     0.106089689 -0.052494432 -0.083128250
    -4.679294165 -0.006913759 -5.967429031    -0.106833778  0.073738393 -0.083889248
     4.032564458  6.807047454  0.847863631    -0.000107739  0.146981085 -0.000085807

 POSITION                                       TOTAL-FORCE (eV/Angst)
 -----------------------------------------------------------------------------------
     -0.19824      4.53217     -4.39775         0.000198     -0.001679     -0.002078
      7.88404      6.69402     -5.37134         0.002769     -0.000027     -0.001930
      2.00922      5.66862     -9.23902        -0.002295      0.001430      0.001147
      4.63891      2.10036     -4.82985         0.001407      0.000889      0.001310
      4.51492      4.63188     -4.42774        -0.000847      0.000126     -0.000589
      2.36931      1.30368     -3.78311        -0.000861      0.000273      0.000389
      3.28732      6.66258     -5.41896         0.001242     -0.001428     -0.001086
     -2.38398      3.43116     -5.38307        -0.003230     -0.000345      0.001428
      1.98117      5.70570     -3.25140        -0.002229      0.000402      0.001934
     -0.00440      1.95779     -4.86324         0.001189      0.000673     -0.000847
      2.29582      3.46380     -5.37624        -0.000834     -0.000847      0.000145
      4.32322      6.77091     -2.36487        -0.003877      0.002194     -0.000445
      1.07951      3.45427     -8.32934         0.000882     -0.001300      0.000910
      1.16441      3.44508     -2.31590        -0.001195     -0.000941      0.002616
      1.01498      5.50629     -6.31792         0.001868      0.000086     -0.000667
     -0.90940      2.06475     -7.72105         0.000025      0.000863     -0.000659
      3.44647      4.61352     -1.42489         0.001627     -0.001156     -0.001795
     -3.14252      1.25002     -6.80105         0.000332     -0.002381     -0.002551
      4.34606      6.79288     -8.28315        -0.000732      0.001178      0.000509
      2.39605      1.35985     -9.72109         0.000642      0.001130      0.000185
      5.74661      5.56471     -6.30459        -0.000180      0.000530      0.001958
      3.84368      2.10498     -7.76025         0.000692      0.001654      0.000384
      3.46630      4.61693     -7.39954         0.000798      0.000636     -0.000345
      1.59560      1.30482     -6.82643         0.001777     -0.003774     -0.001393
      1.09333      0.02995     -5.20055         0.001124      0.000223     -0.001443
      2.42074      6.76892     -7.32817         0.000153     -0.000738      0.000372
      5.05983      3.45643     -6.38122        -0.000571      0.001111     -0.000025
     -1.58021     -0.00116     -2.20060         0.000122      0.001476      0.001301
      0.34138      3.39352     -6.34553        -0.001012     -0.000362      0.001236
     -3.64245      0.01568     -5.13672         0.000036     -0.000865     -0.000236
      3.04546      3.44889     -3.35362         0.000429      0.000732      0.001089
      2.97713      3.48848     -9.31726         0.000550      0.000236     -0.000822
 -----------------------------------------------------------------------------------
    total drift:                                0.000014      0.000760      0.002794
```

The levels, in eV, are:

```
on the mesh  k = 0.0000 0.0000 0.0000  highest filled -0.9512  lowest empty 2.7082
```

The gap is 2.7082 − (-0.9512) = 3.6594 eV.

Step 4:

```
point 1
DAV:  10    -0.520635943465E+03   -0.83408E-06   -0.25347E-06  3021   0.102E-02
   1 F= -.52063594E+03 E0= -.52063594E+03  d E =-.896264E-39
  in kB       5.00008    14.52436     5.39297    54.45104   -76.22308    -5.53230
  largest force 531.6 meV/Å
point 2
DAV:  14    -0.520781796575E+03   -0.21892E-06   -0.18728E-06  2940   0.148E-02
   1 F= -.52078180E+03 E0= -.52078180E+03  d E =-.325291E-27
  in kB       2.21399     0.66485    -3.18943    42.64298   -59.04901    -1.29842
  largest force 80.2 meV/Å
point 3
DAV:  14    -0.520829954846E+03    0.34520E-06   -0.13083E-06  2940   0.164E-02
   1 F= -.52082995E+03 E0= -.52082995E+03  d E =-.284279E-40
  in kB       1.41990     0.59776    -4.60775    36.41908   -50.50471    -0.79037
  largest force 117.6 meV/Å
point 4
DAV:  12    -0.520848874323E+03   -0.56189E-06   -0.28785E-06  3669   0.211E-02
   1 F= -.52084887E+03 E0= -.52084887E+03  d E =-.935672E-25
  in kB      -1.02089    -2.02125    -5.69094    31.19604   -42.87859    -0.14128
  largest force 327.8 meV/Å
point 5
DAV:  12    -0.520851706192E+03   -0.15714E-05   -0.27924E-06  3975   0.238E-02
   1 F= -.52085171E+03 E0= -.52085171E+03  d E =-.620058E-16
  in kB      -9.11123   -10.92730    -8.68740    30.66772   -39.86602     3.46687
  largest force 311.4 meV/Å
point 6
DAV:  13    -0.520848802713E+03   -0.69241E-06   -0.30607E-06  4119   0.147E-02
   1 F= -.52084880E+03 E0= -.52084880E+03  d E =-.386636E-23
  in kB      -2.60682    -2.56551    -2.90326    29.81202   -39.13963    -0.95881
  largest force 477.0 meV/Å
point 7
DAV:  12    -0.520871105653E+03   -0.11621E-05   -0.62086E-06  5046   0.343E-02
   1 F= -.52087111E+03 E0= -.52087111E+03  d E =-.643757E-20
  in kB      -5.53785    -4.78991    -5.05038    31.42244   -40.37214     1.34051
  largest force 80.7 meV/Å
point 8
DAV:  12    -0.520875976556E+03    0.68745E-06   -0.22149E-06  3021   0.203E-02
   1 F= -.52087598E+03 E0= -.52087598E+03  d E =-.371257E-20
  in kB      -3.45459    -2.59174    -3.38610    29.65141   -39.33565    -0.06452
  largest force 116.5 meV/Å
point 9
DAV:  10    -0.520877456840E+03    0.45494E-06   -0.16285E-06  2940   0.112E-02
   1 F= -.52087746E+03 E0= -.52087746E+03  d E =-.155292E-19
  in kB      -4.37266    -3.49102    -4.02680    30.39674   -39.89053    -0.06169
  largest force 29.4 meV/Å
point 10
DAV:  10    -0.520878776579E+03    0.10771E-06   -0.19870E-06  3003   0.162E-02
   1 F= -.52087878E+03 E0= -.52087878E+03  d E =-.317397E-19
  in kB      -4.10462    -3.33024    -3.42742    30.16339   -39.40403     0.02253
  largest force 41.6 meV/Å
point 11
DAV:  14    -0.520880387114E+03   -0.13775E-05   -0.24886E-06  3030   0.195E-02
   1 F= -.52088039E+03 E0= -.52088039E+03  d E =-.856473E-12
  in kB      -5.07996    -3.76751    -3.18187    28.03651   -36.24715     0.13355
  largest force 192.2 meV/Å
point 12
DAV:  11    -0.520885543775E+03   -0.27703E-06   -0.55430E-06  3930   0.114E-02
   1 F= -.52088554E+03 E0= -.52088554E+03  d E =-.389041E-13
  in kB      -3.81160    -3.18013    -2.44644    28.99505   -37.79019     0.27957
  largest force 83.4 meV/Å
point 13
DAV:  12    -0.520893528306E+03   -0.73018E-06   -0.18993E-06  3192   0.128E-02
   1 F= -.52089353E+03 E0= -.52089353E+03  d E =-.169211E-13
  in kB      -3.03909    -3.01108    -1.88973    29.88647   -38.84630    -0.21689
  largest force 53.1 meV/Å
point 14
DAV:  14    -0.520882284010E+03    0.11643E-06   -0.21615E-06  3264   0.169E-02
   1 F= -.52088228E+03 E0= -.52088228E+03  d E =-.481359-128
  in kB      -1.43977    -3.73882    -2.87025    30.39960   -38.86121    -3.31982
  largest force 509.0 meV/Å
point 15
DAV:  14    -0.520900786764E+03   -0.13078E-05   -0.39995E-06  3615   0.202E-02
   1 F= -.52090079E+03 E0= -.52090079E+03  d E =-.187618E-15
  in kB      -4.74365    -4.28547    -3.92676    30.39157   -38.94309     0.11155
  largest force 135.0 meV/Å
point 16
DAV:  11    -0.520917111432E+03   -0.15663E-05   -0.10637E-05  6378   0.246E-02
   1 F= -.52091711E+03 E0= -.52091711E+03  d E =-.600298E-19
  in kB      -6.29625    -6.38278    -6.66911    30.66524   -39.03762    -0.14792
  largest force 155.4 meV/Å
point 17
DAV:  14    -0.520947533154E+03   -0.76052E-07   -0.91103E-07  2940   0.104E-02
   1 F= -.52094753E+03 E0= -.52094753E+03  d E =-.136259E-28
  in kB      -5.45053    -7.52571    -7.24510    30.66528   -38.74104    -1.30613
  largest force 156.8 meV/Å
point 18
DAV:  14    -0.520941469709E+03   -0.50399E-06   -0.20391E-06  2940   0.165E-02
   1 F= -.52094147E+03 E0= -.52094147E+03  d E =-.402356E-21
  in kB       4.69237    -0.30689     0.17658    28.60645   -38.64705    -6.17418
  largest force 458.5 meV/Å
point 19
DAV:  14    -0.520947532170E+03   -0.10760E-06   -0.12974E-06  2994   0.157E-02
   1 F= -.52094753E+03 E0= -.52094753E+03  d E =-.178717E-28
  in kB      -5.28620    -7.35316    -7.07268    30.66276   -38.73954    -1.30652
  largest force 156.1 meV/Å
```

The last point's cell, positions and forces are:

```
  volume of cell :      397.22
      direct lattice vectors                 reciprocal lattice vectors
     4.914247828 -0.002654228 -5.863724270     0.101649315 -0.043950722 -0.085330312
    -4.826539004  0.072532293 -5.786949811    -0.102796552  0.070456439 -0.086183237
     3.892710737  6.964112648  1.050196566     0.001109383  0.142842747  0.000865090

 POSITION                                       TOTAL-FORCE (eV/Angst)
 -----------------------------------------------------------------------------------
     -0.47305      4.64976     -3.89958        -0.045269     -0.000848      0.043815
      8.02059      6.73447     -5.01395         0.001837     -0.021099      0.008101
      1.75546      5.86005     -8.69924        -0.011972     -0.015446      0.020389
      4.74452      2.26164     -4.72122         0.031997     -0.003440     -0.052668
      4.58898      4.73192     -4.26034         0.027616      0.031517     -0.010081
      2.46211      1.30211     -3.75727         0.009713     -0.036032     -0.010097
      3.20106      6.72961     -5.09177         0.003146     -0.023283     -0.030320
     -2.43164      3.60876     -5.14889        -0.058227      0.013297     -0.001631
      1.71057      6.07327     -2.88419        -0.038630      0.026134     -0.050589
     -0.04215      1.86925     -4.81466         0.001387      0.118343     -0.101805
      1.97472      3.61178     -5.09873         0.010412      0.026136      0.015045
      0.37865      0.02480     -3.07894         0.062670      0.036320      0.001421
      0.92244      3.54601     -7.76500         0.025304      0.022385     -0.034621
      1.28615      3.47276     -2.26427        -0.011952     -0.012577     -0.005363
      0.75237      5.72909     -5.83974        -0.044749     -0.009621      0.040543
     -1.05537      2.16249     -7.39433        -0.058419      0.020552     -0.080197
      3.44299      4.69709     -1.46147        -0.004570     -0.007657      0.027227
     -3.24200      1.32047     -6.52433        -0.012057      0.033585      0.021079
      0.13369      0.13746     -8.83596        -0.010336     -0.003578      0.013066
      2.37331      1.56746     -9.36443        -0.002750      0.014884      0.001881
      5.91589      5.67419     -6.08154        -0.009459     -0.014087     -0.018433
      4.07204      2.25276     -7.55751        -0.034137      0.017512     -0.023906
      3.54622      4.69960     -7.01520         0.074788     -0.077550      0.044148
      1.92361      1.16650     -6.67398        -0.018973     -0.019111      0.036476
      1.12965      0.03800     -5.11051         0.025370     -0.024617     -0.009065
     -1.78836      0.08655     -7.88489        -0.007164      0.108708     -0.022873
      5.31225      3.61346     -6.25885        -0.016919     -0.065563     -0.000295
     -1.53894      0.16792     -2.14201         0.083463     -0.045714     -0.047839
     -0.08106      3.67364     -5.87691         0.037666     -0.095201      0.044757
     -3.82726      0.10446     -4.87081         0.011094      0.026414      0.028721
      3.15356      3.41878     -3.31553        -0.054728     -0.001083      0.103229
      2.74048      3.70222     -8.79675         0.033846     -0.019280      0.049885
 -----------------------------------------------------------------------------------
    total drift:                                0.001832     -0.001057      0.002766
```

The levels, in eV, are:

```
on the mesh  k = -0.3333 0.0000 0.3333  highest filled -1.1543  lowest empty 3.0368
on the mesh  k = 0.0000 0.0000 0.0000  highest filled -1.1587  lowest empty 2.4381
```

The gap is 2.4381 − (-1.1543) = 3.5924 eV.

The table follows the longest of each kind of bond that the unstrained crystal has, which are the contacts within 1.2 times an atom's nearest distance and under 1 Å longer than the sum of the covalent radii, or else under 1.1 times that sum, counting only a cation's distances to anions. Together, the steps are:

| strain (%) | stress (GPa) | energy (meV/atom) | volume (Å³/atom) | space group | gap on the mesh (eV) | longest Tl–F (Å) | longest Yb–F (Å) |
| --- | --- | --- | --- | --- | --- | --- | --- |
| 0.00 | 0.000 | 0.00 | 11.497 | Cm | 3.742 | 2.312 | 2.628 |
| 5.34 | 2.954 | 5.75 | 11.540 | P1 | 3.730 | 2.385 | 2.656 |
| 10.71 | 5.332 | 22.01 | 11.683 | P1 | 3.680 | 2.526 | 2.753 |
| 16.18 | 6.425 | 45.66 | 11.964 | P1 | 3.659 | 2.788 | 2.971 |
| 21.53 | 4.938 | 67.29 | 12.413 | P1 | 3.592 | 3.384 | 3.533 |

At step 4 the atoms were still moving when the relaxation stopped, with a force of 156 meV/Å, so that row is no relaxed state. In the relaxed steps the other five stresses stay within 0.039 GPa of the unstrained cell's. The first step's rise in stress over its strain is 55.3 GPa, where the elastic tensor, calculated separately, gives 57.0 for a very small one. The work of a step is the mean of stress times volume at its two ends, times its logarithmic strain, summed over the components. Up to step 3 that comes to 44.8 meV per atom, against a rise in energy of 45.7.

The stress was at its highest in the last relaxed step, and the next step did not settle, so that stress, 6.43 GPa at a strain of 16.2%, is only a lower bound on this path's strength.

### All the loads

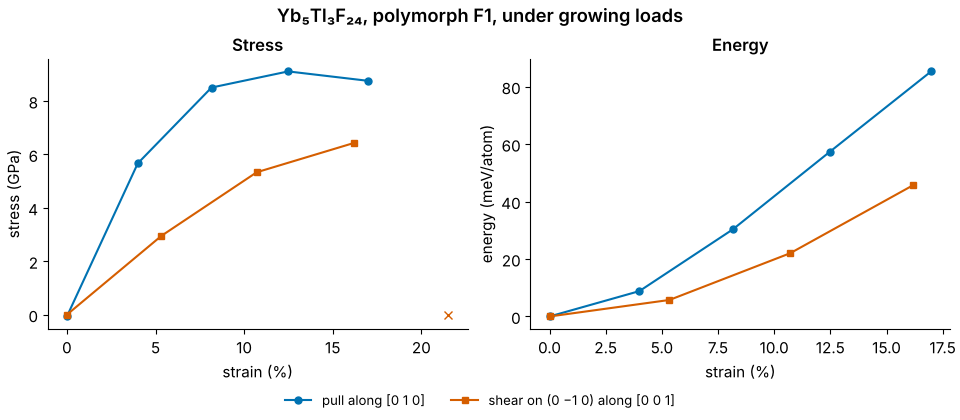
The stress (left) and the energy (right) of polymorph F1 along each load, with the other strains and the atoms relaxed at every step. A curve's peak, which lies near its highest point, is its ideal strength. A curve that ends without a peak gives only a lower bound on its strength. A cross at zero stress marks the strain of a further step, which isn't drawn since its atoms didn't settle.

The 4f shell of Yb is in the core here, and was in the valence in the polymorph's first relaxation, and this cell is 1.7% smaller in volume than that one. No error bar covers that change, and any gap of these cells has no 4f levels, so it isn't comparable with that relaxation's. In the shear on (0 −1 0) along [0 0 1], the atoms were still moving when the last step stopped, with a force of 156 meV/Å. By then the volume had changed by +3.8% in that step, so the structure may have been changing into another. These strengths are for a perfect crystal at 0 K, with its symmetry kept, and along these loads alone. The weakest direction may be another, and vibrations and flaws would lower them all. Their ranges come from the steps' size alone, and leave out the k-mesh and the functional's error.
